# Adsorption of small molecules: USb3Ir2, polymorph F1

USb3Ir2 is treated as an alloy, with no charges.

## Set-up

The slabs are cut from polymorph F1, in its state F1-1, as DFT relaxed it. Its indices are those of the surface energies.

The adsorption energy is E = E_both − E_slab − E_molecule, which is negative where the molecule binds. It bears on how the crystal takes to air, and on its use as a sensor or a catalyst.

The face is (110), on its best cut. It is in a slab of 48 atoms whose surface cell is 7.18 by 9.19 Å at 90.0°, with one molecule in it. The sites are searched in PET-MAD, an open machine-learned potential trained on r²SCAN, with the D3 dispersion correction added. D3 alone treats Ir as Au. In each try the molecule is turned at random, lowered at a random place until it touches, and relaxed together with 5 of the slab's atoms. Those over 4 Å under the top are held. So are the magnetic atoms and their nearest neighbours, out to 1.15 times each one's shortest distance, where PET-OMat had relaxed them, since PET-MAD has no spin. Any binding to them is therefore unsure, in either direction. Water is also started split, as OH and H. A molecule counts as split if its own bonds have changed. After each try the molecule is taken away and the face relaxed again. If that lies over 0.05 eV under the clean face, the molecule has also set off a change of the face, and E_slab is the changed face's energy. A try doesn't count if it gains over 6 eV, if it only swaps an H with the slab, or if the molecule or a piece of it ends over 4.5 Å from the slab.

## The search

PET-MAD returned −361.5032 eV for the clean slab, and the following for the molecules alone.

| Molecule | Energy (eV) | Bonds (Å) |
| --- | --- | --- |
| H₂O | −15.3019 | O–H 0.96, O–H 0.96 |
| CO₂ | −24.7570 | C–O 1.16, C–O 1.16 |
| CO | −16.0395 | O–C 1.13 |
| NH₃ | −20.7768 | N–H 1.01, N–H 1.01, N–H 1.01 |

### H₂O

The contacts are the shortest distance from each of the molecule's elements to the slab, and name the molecule's atom first. The height is its mean above the face's outermost atom.

| Started | Ended | Energy (eV) | E_slab (eV) | Adsorption energy (eV) | Its bonds (Å) | Closest contacts (Å) | Height (Å) | Face's largest move (Å) | Counts |
| --- | --- | --- | --- | --- | --- | --- | --- | --- | --- |
| split | split | −379.3612 | −361.5032 | −2.556 | O–H 0.96 | H–Ir 1.63, O–U 2.02 | 1.17 | 0.07 | yes |
| split | split | −379.3594 | −361.5032 | −2.554 | O–H 0.96 | H–Ir 1.63, O–U 2.02 | 1.19 | 0.06 | yes |
| split | split | −378.7190 | −361.5032 | −1.914 | O–H 0.96 | H–Ir 1.61, O–U 2.02 | 0.37 | 0.19 | yes |
| split | split | −378.7189 | −361.5032 | −1.914 | O–H 0.96 | H–Ir 1.61, O–U 2.03 | 0.35 | 0.18 | yes, though still falling |
| split | split | −378.5123 | −361.5032 | −1.707 | O–H 0.96 | H–Sb 1.71, O–U 2.04 | 1.26 | 0.07 | yes |
| split | split | −378.2659 | −361.5032 | −1.461 | O–H 0.96 | H–Ir 1.70, O–U 2.02 | 0.38 | 1.45 | yes |
| whole | whole | −378.1608 | −361.5032 | −1.356 | O–H 0.97, O–H 0.98 | O–U 2.45, H–U 2.91 | 1.04 | 0.05 | yes |
| whole | whole | −378.1595 | −361.5032 | −1.354 | O–H 0.97, O–H 0.98 | O–U 2.44, H–U 2.91 | 1.02 | 0.05 | yes |
| whole | whole | −378.1564 | −361.5032 | −1.351 | O–H 0.97, O–H 0.98 | O–U 2.44, H–U 2.92 | 1.09 | 0.05 | yes |
| whole | whole | −378.0648 | −361.5032 | −1.260 | O–H 0.97, O–H 0.97 | O–U 2.45, H–U 2.88 | 1.64 | 0.02 | yes |
| whole | whole | −378.0622 | −361.5032 | −1.257 | O–H 0.97, O–H 0.97 | O–U 2.45, H–U 2.85 | 1.65 | 0.03 | yes |
| whole | whole | −378.0521 | −361.5032 | −1.247 | O–H 0.96, O–H 0.97 | O–U 2.45, H–U 2.98 | 1.63 | 0.02 | yes |
| whole | whole | −378.0520 | −361.5032 | −1.247 | O–H 0.96, O–H 0.98 | O–U 2.46, H–U 2.93 | 1.38 | 0.05 | yes |
| whole | whole | −378.0389 | −361.5032 | −1.234 | O–H 0.96, O–H 0.97 | O–U 2.46, H–Sb 2.88 | 1.51 | 0.03 | yes |
| split | split | −378.0344 | −361.5032 | −1.229 | O–H 0.96 | H–Sb 1.74, O–U 2.03 | 1.45 | 0.07 | yes |
| whole | whole | −377.0963 | −361.5032 | −0.291 | O–H 0.96, O–H 0.98 | H–Ir 2.37, O–Ir 3.31 | 2.40 | 0.03 | yes |
| whole | whole | −377.0879 | −361.5032 | −0.283 | O–H 0.96, O–H 0.96 | H–Sb 3.01, O–Sb 3.49 | 2.17 | 0.03 | yes |
| whole | whole | −377.0748 | −361.5032 | −0.270 | O–H 0.96, O–H 0.96 | H–Sb 3.18, O–Sb 3.39 | 2.36 | 0.06 | yes |
| whole | whole | −377.0719 | −361.5032 | −0.267 | O–H 0.97, O–H 0.98 | H–Sb 2.67, O–U 2.70 | 1.66 | 0.31 | yes, though still falling |
| whole | whole | −377.0599 | −361.5032 | −0.255 | O–H 0.96, O–H 0.96 | H–Ir 2.90, O–Sb 3.48 | 2.26 | 0.04 | yes |
| whole | whole | −377.0591 | −361.5032 | −0.254 | O–H 0.96, O–H 0.96 | H–Ir 3.12, O–Sb 3.24 | 2.39 | 0.05 | yes |
| split | split | −376.5023 | −361.5032 | 0.303 | O–H 0.97 | H–Ir 1.70, O–Sb 2.26 | 0.91 | 0.35 | yes, though still falling |
| split | split | −376.2816 | −361.5032 | 0.524 | O–H 0.97 | H–Ir 1.71, O–Sb 2.09 | 0.73 | 0.82 | yes, though still falling |
| split | split | −376.1415 | −361.5032 | 0.664 | O–H 0.96 | H–U 1.98, O–Sb 2.00 | 1.64 | 0.05 | yes |
| split | split | −376.1410 | −361.5032 | 0.664 | O–H 0.96 | H–U 1.98, O–Sb 2.00 | 1.66 | 0.06 | yes |
| split | split | −375.9918 | −361.5032 | 0.813 | O–H 0.98 | H–Sb 1.74, O–Sb 2.11 | 1.26 | 0.17 | yes, though still falling |
| split | split | −375.8676 | −361.5032 | 0.938 | O–H 0.96 | H–Sb 1.75, O–Sb 2.04 | 1.56 | 0.11 | yes |
| split | split | −375.3677 | −361.5032 | 1.437 | O–H 0.97 | H–Sb 1.72, O–Ir 2.39 | 1.20 | 0.09 | yes, though still falling |

### CO₂

| Started | Ended | Energy (eV) | E_slab (eV) | Adsorption energy (eV) | Its bonds (Å) | Closest contacts (Å) | Height (Å) | Face's largest move (Å) | Counts |
| --- | --- | --- | --- | --- | --- | --- | --- | --- | --- |
| whole | whole | −387.2406 | −361.5032 | −0.980 | C–O 1.15, C–O 1.17 | O–U 2.55, C–U 3.52 | 1.83 | 0.07 | yes |
| whole | whole | −387.2115 | −361.5032 | −0.951 | C–O 1.15, C–O 1.17 | O–U 2.54, C–U 3.46 | 2.13 | 0.03 | yes |
| whole | whole | −387.2114 | −361.5032 | −0.951 | C–O 1.15, C–O 1.17 | O–U 2.54, C–U 3.47 | 2.13 | 0.03 | yes |
| whole | whole | −387.2083 | −361.5032 | −0.948 | C–O 1.15, C–O 1.17 | O–U 2.54, C–U 3.43 | 2.18 | 0.03 | yes |
| whole | whole | −387.1785 | −361.5032 | −0.918 | C–O 1.15, C–O 1.17 | O–U 2.53, C–U 3.40 | 2.34 | 0.03 | yes |
| whole | whole | −386.7330 | −361.5032 | −0.473 | C–O 1.16, C–O 1.16 | O–Sb 3.79, C–Sb 3.82 | 2.67 | 0.04 | yes |
| whole | whole | −386.6834 | −361.5032 | −0.423 | C–O 1.16, C–O 1.16 | O–Sb 3.68, C–Sb 3.84 | 2.94 | 0.05 | yes |
| whole | whole | −386.6613 | −361.5032 | −0.401 | C–O 1.16, C–O 1.16 | O–Sb 3.39, C–Sb 3.92 | 2.73 | 0.05 | yes |
| whole | whole | −386.6553 | −361.5032 | −0.395 | C–O 1.16, C–O 1.17 | O–Sb 3.69, C–Sb 4.22 | 3.15 | 0.05 | yes, though still falling |
| whole | whole | −386.6512 | −361.5032 | −0.391 | C–O 1.16, C–O 1.16 | O–Sb 3.53, C–Sb 3.89 | 3.07 | 0.05 | yes |
| whole | whole | −386.6364 | −361.5032 | −0.376 | C–O 1.16, C–O 1.16 | O–Sb 4.03, C–Sb 4.33 | 3.61 | 0.01 | yes |
| whole | whole | −386.6286 | −361.5032 | −0.368 | C–O 1.16, C–O 1.16 | C–Sb 3.67, O–Sb 3.72 | 3.10 | 0.04 | yes |
| whole | whole | −386.6058 | −361.5032 | −0.346 | C–O 1.16, C–O 1.16 | O–Sb 4.61, C–Sb 4.91 | 4.29 | 0.02 | no: it left the face |
| whole | whole | −386.5870 | −361.5032 | −0.327 | C–O 1.16, C–O 1.16 | C–Sb 3.70, O–Sb 3.85 | 3.55 | 0.03 | yes |

### CO

| Started | Ended | Energy (eV) | E_slab (eV) | Adsorption energy (eV) | Its bonds (Å) | Closest contacts (Å) | Height (Å) | Face's largest move (Å) | Counts |
| --- | --- | --- | --- | --- | --- | --- | --- | --- | --- |
| whole | whole | −378.7057 | −361.5032 | −1.163 | O–C 1.14 | C–U 2.46, O–U 3.60 | 1.94 | 0.02 | yes |
| whole | whole | −378.7045 | −361.5032 | −1.162 | O–C 1.14 | C–U 2.46, O–U 3.60 | 1.91 | 0.03 | yes |
| whole | whole | −378.7042 | −361.5032 | −1.161 | O–C 1.14 | C–U 2.46, O–U 3.60 | 1.91 | 0.02 | yes |
| whole | whole | −378.0181 | −361.5032 | −0.475 | O–C 1.15 | O–U 2.59, C–U 3.17 | 1.77 | 0.03 | yes |
| whole | whole | −377.7462 | −361.5032 | −0.203 | O–C 1.13 | C–Sb 3.63, O–Sb 3.91 | 2.64 | 0.03 | yes |
| whole | whole | −377.7282 | −361.5032 | −0.186 | O–C 1.13 | C–Sb 4.04, O–Sb 4.17 | 3.35 | 0.03 | yes |
| whole | whole | −377.7110 | −361.5032 | −0.168 | O–C 1.13 | C–Sb 3.62, O–Sb 3.89 | 2.97 | 0.04 | yes |
| whole | whole | −377.7042 | −361.5032 | −0.162 | O–C 1.13 | O–Sb 3.76, C–Ir 3.77 | 2.69 | 0.03 | yes |
| whole | whole | −377.6964 | −361.5032 | −0.154 | O–C 1.13 | C–Sb 4.07, O–Ir 4.16 | 3.35 | 0.02 | yes |
| whole | whole | −377.6914 | −361.5032 | −0.149 | O–C 1.13 | C–Sb 3.71, O–Sb 4.00 | 3.00 | 0.03 | yes |
| whole | whole | −377.6700 | −361.5032 | −0.127 | O–C 1.13 | C–Sb 3.35, O–Sb 3.75 | 3.34 | 0.04 | yes |
| whole | whole | −377.6642 | −361.5032 | −0.122 | O–C 1.13 | O–Sb 4.35, C–Sb 4.56 | 3.76 | 0.02 | yes |
| whole | whole | −377.6605 | −361.5032 | −0.118 | O–C 1.13 | C–Sb 3.50, O–Sb 3.92 | 3.16 | 0.02 | yes |
| whole | whole | −377.6603 | −361.5032 | −0.118 | O–C 1.13 | C–Sb 3.63, O–Sb 4.00 | 3.22 | 0.02 | yes |

### NH₃

| Started | Ended | Energy (eV) | E_slab (eV) | Adsorption energy (eV) | Its bonds (Å) | Closest contacts (Å) | Height (Å) | Face's largest move (Å) | Counts |
| --- | --- | --- | --- | --- | --- | --- | --- | --- | --- |
| whole | whole | −383.9090 | −361.5032 | −1.629 | N–H 1.01, N–H 1.02, N–H 1.02 | N–U 2.52, H–U 2.99 | 1.45 | 0.05 | yes |
| whole | whole | −383.8993 | −361.5032 | −1.619 | N–H 1.01, N–H 1.01, N–H 1.02 | N–U 2.52, H–U 3.02 | 1.51 | 0.04 | yes |
| whole | whole | −383.8951 | −361.5032 | −1.615 | N–H 1.01, N–H 1.02, N–H 1.02 | N–U 2.52, H–U 3.02 | 1.54 | 0.04 | yes |
| whole | whole | −383.8932 | −361.5032 | −1.613 | N–H 1.01, N–H 1.02, N–H 1.02 | N–U 2.52, H–U 3.01 | 1.52 | 0.04 | yes |
| whole | whole | −383.8916 | −361.5032 | −1.612 | N–H 1.01, N–H 1.02, N–H 1.02 | N–U 2.52, H–U 3.01 | 1.47 | 0.04 | yes |
| whole | whole | −383.8882 | −361.5032 | −1.608 | N–H 1.01, N–H 1.02, N–H 1.02 | N–U 2.52, H–U 3.03 | 1.52 | 0.04 | yes |
| whole | whole | −383.6667 | −361.5032 | −1.387 | N–H 1.01, N–H 1.02, N–H 1.03 | N–U 2.49, H–U 2.74 | 1.56 | 0.10 | yes, though still falling |
| whole | whole | −383.1826 | −361.5032 | −0.903 | N–H 1.01, N–H 1.01, N–H 1.02 | N–Ir 2.23, H–Ir 2.76 | 1.59 | 0.08 | yes |
| whole | whole | −382.5582 | −361.5032 | −0.278 | N–H 1.01, N–H 1.01, N–H 1.02 | H–Ir 3.10, N–Sb 3.43 | 2.42 | 0.02 | yes |
| whole | whole | −382.5389 | −361.5032 | −0.259 | N–H 1.01, N–H 1.01, N–H 1.01 | H–Sb 3.12, N–Sb 3.30 | 2.45 | 0.05 | yes |
| whole | whole | −382.4755 | −361.5032 | −0.195 | N–H 1.01, N–H 1.01, N–H 1.01 | H–Sb 3.27, N–Sb 3.29 | 2.82 | 0.02 | yes |
| whole | whole | −382.4489 | −361.5032 | −0.169 | N–H 1.01, N–H 1.01, N–H 1.01 | H–Sb 3.17, N–Sb 3.89 | 2.81 | 0.03 | yes |
| whole | whole | −382.3992 | −361.5032 | −0.119 | N–H 1.01, N–H 1.01, N–H 1.02 | H–Sb 2.87, N–Sb 3.84 | 3.19 | 0.02 | yes |
| whole | whole | −382.3543 | −361.5032 | −0.074 | N–H 1.01, N–H 1.01, N–H 1.01 | H–Sb 2.95, N–Sb 3.84 | 2.98 | 0.02 | yes |

For the most strongly bound try, H₂O, split, E = −379.3612 − (−361.5032) − (−15.3019) = −2.556 eV. The whole search took 3 minutes on a machine with 60 CPU cores.

## Result

| Molecule | PET-MAD (eV) | Closest contacts (Å) |
| --- | --- | --- |
| H₂O, split | −2.56 | H–Ir 1.63, O–U 2.02 |
| NH₃ | −1.63 | N–U 2.52, H–U 2.99 |
| H₂O | −1.36 | O–U 2.45, H–U 2.91 |
| CO | −1.16 | C–U 2.46, O–U 3.60 |
| CO₂ | −0.98 | O–U 2.55, C–U 3.52 |

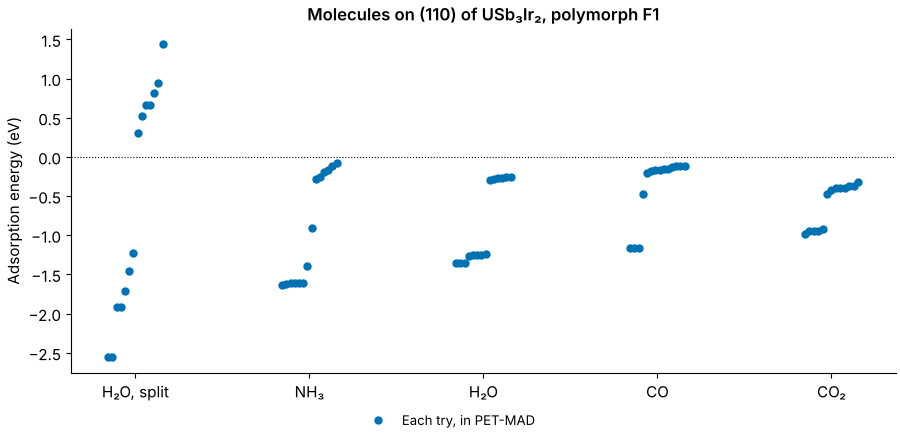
The adsorption energy at the end of each try that counts. Below zero the molecule is bound.

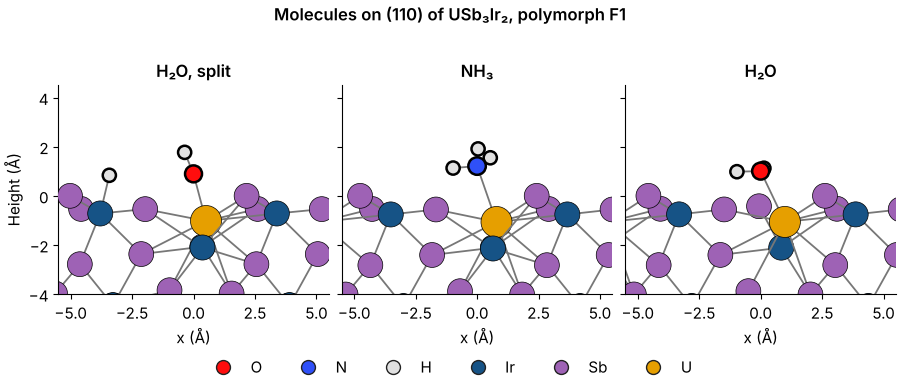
The geometries of the most strongly bound molecules in PET-MAD, seen along y, with a slice of the slab 7.2 Å deep. The molecule's atoms have heavy outlines and are drawn in front, and heights are from the face's outermost atom, which can lie outside the slice.

## Limits

These are static energies at 0 K for one molecule in each cell, with no zero-point energy or entropy. No barrier to splitting was calculated, and a search from random starts can miss the lowest site. Molecules with a spin, such as O₂, were left out, as PET-MAD has none. CO₂ was only started straight, and its lowest try stayed nearly so. Bent and bonded to the face, it might bind far more strongly. A try of CO₂ that ended 4.6 Å from the slab still has −0.35 eV, so PET-MAD probably overbinds this molecule by about that much. Spin–orbit coupling is left out, though it is strong in Ir and U. No try has a value in DFT, so these have no error bar.
